# Photoelasticity: BaCaPb4Br2O5, polymorph F1

The nominal charges in BaCaPb4Br2O5 are Ba +2, Ca +2, Pb +2, Br -1 and O -2.

The state of this polymorph that was run is F1-1.

The modes are from r²SCAN+rVV10, and the response to a field from r²SCAN, in our DFT code.

A strain changes the refractive indices. The photoelastic tensor p is the slope of the inverse of ε∞ against the strain.

The relaxed cell was strained in each of the six ways, in both senses, with the atoms held at their fractional places. The stress in GPa, positive in tension, and the forces in eV/Å are from r²SCAN+rVV10 on a mesh of 5×2×2 k-points. ε∞ is from r²SCAN on a mesh of 3×2×2. Shears are engineering strains, and tensors are listed as xx, yy, zz, yz, xz and xy. Our DFT code returned:

```
strain xx +1%
stress 0.9155 0.4295 0.4305 0.0000 0.0000 0.0000
ε∞ 4.820845 4.720260 4.649204 0.000000 0.000000 0.000000
O1 0.06131 -0.00653 0.02257
O2 -0.02291 0.00000 0.00245
O3 -0.03501 0.02734 -0.02203
O4 0.03501 -0.02734 -0.02203
O5 -0.06131 0.00653 0.02257
O6 0.02291 0.00000 0.00245
O7 -0.03501 -0.02734 -0.02203
O8 0.06131 0.00653 0.02257
O9 -0.06131 -0.00653 0.02257
O10 0.03501 0.02734 -0.02203
O11 0.03501 -0.02734 0.02203
O12 -0.02291 0.00000 -0.00245
O13 -0.06131 0.00653 -0.02257
O14 0.06131 -0.00653 -0.02257
O15 -0.03501 0.02734 0.02203
O16 0.02291 0.00000 -0.00245
O17 -0.06131 -0.00653 -0.02257
O18 0.03501 0.02734 0.02203
O19 -0.03501 -0.02734 0.02203
O20 0.06131 0.00653 -0.02257
Ca1 -0.02617 0.00000 0.00561
Ca2 0.02617 0.00000 0.00561
Ca3 -0.02617 0.00000 -0.00561
Ca4 0.02617 0.00000 -0.00561
Br1 0.03867 -0.01626 0.00666
Br2 -0.03867 0.01626 0.00666
Br3 -0.03867 -0.01626 0.00666
Br4 0.03867 0.01626 0.00666
Br5 0.03867 -0.01626 -0.00666
Br6 -0.03867 0.01626 -0.00666
Br7 -0.03867 -0.01626 -0.00666
Br8 0.03867 0.01626 -0.00666
Ba1 0.05525 0.00000 0.00109
Ba2 -0.05525 0.00000 0.00109
Ba3 0.05525 0.00000 -0.00109
Ba4 -0.05525 0.00000 -0.00109
Pb1 -0.10395 0.06577 0.00426
Pb2 0.10395 -0.06577 0.00426
Pb3 -0.01216 0.07074 -0.00177
Pb4 0.01216 -0.07074 -0.00177
Pb5 0.01216 0.07074 -0.00177
Pb6 -0.01216 -0.07074 -0.00177
Pb7 0.10395 0.06577 0.00426
Pb8 -0.10395 -0.06577 0.00426
Pb9 -0.10395 0.06577 -0.00426
Pb10 0.10395 -0.06577 -0.00426
Pb11 -0.01216 0.07074 0.00177
Pb12 0.01216 -0.07074 0.00177
Pb13 0.01216 0.07074 0.00177
Pb14 -0.01216 -0.07074 0.00177
Pb15 0.10395 0.06577 -0.00426
Pb16 -0.10395 -0.06577 -0.00426

strain xx -1%
stress -0.9688 -0.4551 -0.4594 0.0000 0.0000 0.0000
ε∞ 4.861054 4.765872 4.685577 0.000000 0.000000 0.000000
O1 -0.06254 0.00800 -0.02400
O2 0.01415 0.00000 -0.00257
O3 0.03373 -0.03200 0.02234
O4 -0.03373 0.03200 0.02234
O5 0.06254 -0.00800 -0.02400
O6 -0.01415 0.00000 -0.00257
O7 0.03373 0.03200 0.02234
O8 -0.06254 -0.00800 -0.02400
O9 0.06254 0.00800 -0.02400
O10 -0.03373 -0.03200 0.02234
O11 -0.03373 0.03200 -0.02234
O12 0.01415 0.00000 0.00257
O13 0.06254 -0.00800 0.02400
O14 -0.06254 0.00800 0.02400
O15 0.03373 -0.03200 -0.02234
O16 -0.01415 0.00000 0.00257
O17 0.06254 0.00800 0.02400
O18 -0.03373 -0.03200 -0.02234
O19 0.03373 0.03200 -0.02234
O20 -0.06254 -0.00800 0.02400
Ca1 0.02297 0.00000 -0.00609
Ca2 -0.02297 0.00000 -0.00609
Ca3 0.02297 0.00000 0.00609
Ca4 -0.02297 0.00000 0.00609
Br1 -0.04407 0.01772 -0.00817
Br2 0.04407 -0.01772 -0.00817
Br3 0.04407 0.01772 -0.00817
Br4 -0.04407 -0.01772 -0.00817
Br5 -0.04407 0.01772 0.00817
Br6 0.04407 -0.01772 0.00817
Br7 0.04407 0.01772 0.00817
Br8 -0.04407 -0.01772 0.00817
Ba1 -0.05031 0.00000 -0.00121
Ba2 0.05031 0.00000 -0.00121
Ba3 -0.05031 0.00000 0.00121
Ba4 0.05031 0.00000 0.00121
Pb1 0.10688 -0.06643 -0.00323
Pb2 -0.10688 0.06643 -0.00323
Pb3 0.01539 -0.07659 0.00345
Pb4 -0.01539 0.07659 0.00345
Pb5 -0.01539 -0.07659 0.00345
Pb6 0.01539 0.07659 0.00345
Pb7 -0.10688 -0.06643 -0.00323
Pb8 0.10688 0.06643 -0.00323
Pb9 0.10688 -0.06643 0.00323
Pb10 -0.10688 0.06643 0.00323
Pb11 0.01539 -0.07659 -0.00345
Pb12 -0.01539 0.07659 -0.00345
Pb13 -0.01539 -0.07659 -0.00345
Pb14 0.01539 0.07659 -0.00345
Pb15 -0.10688 -0.06643 0.00323
Pb16 0.10688 0.06643 0.00323

strain yy +1%
stress 0.4320 1.2274 0.4383 0.0000 0.0000 0.0000
ε∞ 4.818888 4.746776 4.655750 0.000000 0.000000 0.000000
O1 -0.00182 -0.04807 -0.05374
O2 -0.05841 0.00000 -0.02799
O3 0.01186 0.05759 0.04242
O4 -0.01186 -0.05759 0.04242
O5 0.00182 0.04807 -0.05374
O6 0.05841 0.00000 -0.02799
O7 0.01186 -0.05759 0.04242
O8 -0.00182 0.04807 -0.05374
O9 0.00182 -0.04807 -0.05374
O10 -0.01186 0.05759 0.04242
O11 -0.01186 -0.05759 -0.04242
O12 -0.05841 0.00000 0.02799
O13 0.00182 0.04807 0.05374
O14 -0.00182 -0.04807 0.05374
O15 0.01186 0.05759 -0.04242
O16 0.05841 0.00000 0.02799
O17 0.00182 -0.04807 0.05374
O18 -0.01186 0.05759 -0.04242
O19 0.01186 -0.05759 -0.04242
O20 -0.00182 0.04807 0.05374
Ca1 -0.04814 0.00000 0.02067
Ca2 0.04814 0.00000 0.02067
Ca3 -0.04814 0.00000 -0.02067
Ca4 0.04814 0.00000 -0.02067
Br1 0.01145 -0.01101 -0.00785
Br2 -0.01145 0.01101 -0.00785
Br3 -0.01145 -0.01101 -0.00785
Br4 0.01145 0.01101 -0.00785
Br5 0.01145 -0.01101 0.00785
Br6 -0.01145 0.01101 0.00785
Br7 -0.01145 -0.01101 0.00785
Br8 0.01145 0.01101 0.00785
Ba1 0.03110 0.00000 0.00587
Ba2 -0.03110 0.00000 0.00587
Ba3 0.03110 0.00000 -0.00587
Ba4 -0.03110 0.00000 -0.00587
Pb1 -0.02066 0.19539 -0.02753
Pb2 0.02066 -0.19539 -0.02753
Pb3 0.05718 0.23749 0.00975
Pb4 -0.05718 -0.23749 0.00975
Pb5 -0.05718 0.23749 0.00975
Pb6 0.05718 -0.23749 0.00975
Pb7 0.02066 0.19539 -0.02753
Pb8 -0.02066 -0.19539 -0.02753
Pb9 -0.02066 0.19539 0.02753
Pb10 0.02066 -0.19539 0.02753
Pb11 0.05718 0.23749 -0.00975
Pb12 -0.05718 -0.23749 -0.00975
Pb13 -0.05718 0.23749 -0.00975
Pb14 0.05718 -0.23749 -0.00975
Pb15 0.02066 0.19539 0.02753
Pb16 -0.02066 -0.19539 0.02753

strain yy -1%
stress -0.4524 -1.3027 -0.4706 0.0000 0.0000 0.0000
ε∞ 4.864476 4.740626 4.679295 0.000000 0.000000 0.000000
O1 0.00548 0.04979 0.06023
O2 0.06489 0.00000 0.03647
O3 -0.01621 -0.06321 -0.04921
O4 0.01621 0.06321 -0.04921
O5 -0.00548 -0.04979 0.06023
O6 -0.06489 0.00000 0.03647
O7 -0.01621 0.06321 -0.04921
O8 0.00548 -0.04979 0.06023
O9 -0.00548 0.04979 0.06023
O10 0.01621 -0.06321 -0.04921
O11 0.01621 0.06321 0.04921
O12 0.06489 0.00000 -0.03647
O13 -0.00548 -0.04979 -0.06023
O14 0.00548 0.04979 -0.06023
O15 -0.01621 -0.06321 0.04921
O16 -0.06489 0.00000 -0.03647
O17 -0.00548 0.04979 -0.06023
O18 0.01621 -0.06321 0.04921
O19 -0.01621 0.06321 0.04921
O20 0.00548 -0.04979 -0.06023
Ca1 0.05313 0.00000 -0.02086
Ca2 -0.05313 0.00000 -0.02086
Ca3 0.05313 0.00000 0.02086
Ca4 -0.05313 0.00000 0.02086
Br1 -0.01078 0.01016 0.00767
Br2 0.01078 -0.01016 0.00767
Br3 0.01078 0.01016 0.00767
Br4 -0.01078 -0.01016 0.00767
Br5 -0.01078 0.01016 -0.00767
Br6 0.01078 -0.01016 -0.00767
Br7 0.01078 0.01016 -0.00767
Br8 -0.01078 -0.01016 -0.00767
Ba1 -0.03211 0.00000 -0.00573
Ba2 0.03211 0.00000 -0.00573
Ba3 -0.03211 0.00000 0.00573
Ba4 0.03211 0.00000 0.00573
Pb1 0.01521 -0.20916 0.03164
Pb2 -0.01521 0.20916 0.03164
Pb3 -0.06380 -0.24934 -0.00903
Pb4 0.06380 0.24934 -0.00903
Pb5 0.06380 -0.24934 -0.00903
Pb6 -0.06380 0.24934 -0.00903
Pb7 -0.01521 -0.20916 0.03164
Pb8 0.01521 0.20916 0.03164
Pb9 0.01521 -0.20916 -0.03164
Pb10 -0.01521 0.20916 -0.03164
Pb11 -0.06380 -0.24934 0.00903
Pb12 0.06380 0.24934 0.00903
Pb13 0.06380 -0.24934 0.00903
Pb14 -0.06380 0.24934 0.00903
Pb15 -0.01521 -0.20916 -0.03164
Pb16 0.01521 0.20916 -0.03164

strain zz +1%
stress 0.4316 0.4393 1.1539 0.0000 0.0000 0.0000
ε∞ 4.816151 4.718267 4.655023 0.000000 0.000000 0.000000
O1 0.03380 -0.05373 -0.04529
O2 0.00888 0.00000 0.00334
O3 -0.02064 0.05717 0.01408
O4 0.02064 -0.05717 0.01408
O5 -0.03380 0.05373 -0.04529
O6 -0.00888 0.00000 0.00334
O7 -0.02064 -0.05717 0.01408
O8 0.03380 0.05373 -0.04529
O9 -0.03380 -0.05373 -0.04529
O10 0.02064 0.05717 0.01408
O11 0.02064 -0.05717 -0.01408
O12 0.00888 0.00000 -0.00334
O13 -0.03380 0.05373 0.04529
O14 0.03380 -0.05373 0.04529
O15 -0.02064 0.05717 -0.01408
O16 -0.00888 0.00000 -0.00334
O17 -0.03380 -0.05373 0.04529
O18 0.02064 0.05717 -0.01408
O19 -0.02064 -0.05717 -0.01408
O20 0.03380 0.05373 0.04529
Ca1 -0.05497 0.00000 0.01493
Ca2 0.05497 0.00000 0.01493
Ca3 -0.05497 0.00000 -0.01493
Ca4 0.05497 0.00000 -0.01493
Br1 -0.01000 -0.00906 -0.00850
Br2 0.01000 0.00906 -0.00850
Br3 0.01000 -0.00906 -0.00850
Br4 -0.01000 0.00906 -0.00850
Br5 -0.01000 -0.00906 0.00850
Br6 0.01000 0.00906 0.00850
Br7 0.01000 -0.00906 0.00850
Br8 -0.01000 0.00906 0.00850
Ba1 0.05718 0.00000 0.01348
Ba2 -0.05718 0.00000 0.01348
Ba3 0.05718 0.00000 -0.01348
Ba4 -0.05718 0.00000 -0.01348
Pb1 -0.10235 0.07213 0.01204
Pb2 0.10235 -0.07213 0.01204
Pb3 0.03772 0.12585 0.02000
Pb4 -0.03772 -0.12585 0.02000
Pb5 -0.03772 0.12585 0.02000
Pb6 0.03772 -0.12585 0.02000
Pb7 0.10235 0.07213 0.01204
Pb8 -0.10235 -0.07213 0.01204
Pb9 -0.10235 0.07213 -0.01204
Pb10 0.10235 -0.07213 -0.01204
Pb11 0.03772 0.12585 -0.02000
Pb12 -0.03772 -0.12585 -0.02000
Pb13 -0.03772 0.12585 -0.02000
Pb14 0.03772 -0.12585 -0.02000
Pb15 0.10235 0.07213 -0.01204
Pb16 -0.10235 -0.07213 -0.01204

strain zz -1%
stress -0.4584 -0.4696 -1.2149 0.0000 0.0000 0.0000
ε∞ 4.866784 4.768705 4.680500 0.000000 0.000000 0.000000
O1 -0.03310 0.05899 0.05045
O2 -0.01154 0.00000 -0.00600
O3 0.02096 -0.06403 -0.01654
O4 -0.02096 0.06403 -0.01654
O5 0.03310 -0.05899 0.05045
O6 0.01154 0.00000 -0.00600
O7 0.02096 0.06403 -0.01654
O8 -0.03310 -0.05899 0.05045
O9 0.03310 0.05899 0.05045
O10 -0.02096 -0.06403 -0.01654
O11 -0.02096 0.06403 0.01654
O12 -0.01154 0.00000 0.00600
O13 0.03310 -0.05899 -0.05045
O14 -0.03310 0.05899 -0.05045
O15 0.02096 -0.06403 0.01654
O16 0.01154 0.00000 0.00600
O17 0.03310 0.05899 -0.05045
O18 -0.02096 -0.06403 0.01654
O19 0.02096 0.06403 0.01654
O20 -0.03310 -0.05899 -0.05045
Ca1 0.05684 0.00000 -0.01637
Ca2 -0.05684 0.00000 -0.01637
Ca3 0.05684 0.00000 0.01637
Ca4 -0.05684 0.00000 0.01637
Br1 0.01135 0.00887 0.00845
Br2 -0.01135 -0.00887 0.00845
Br3 -0.01135 0.00887 0.00845
Br4 0.01135 -0.00887 0.00845
Br5 0.01135 0.00887 -0.00845
Br6 -0.01135 -0.00887 -0.00845
Br7 -0.01135 0.00887 -0.00845
Br8 0.01135 -0.00887 -0.00845
Ba1 -0.05772 0.00000 -0.01369
Ba2 0.05772 0.00000 -0.01369
Ba3 -0.05772 0.00000 0.01369
Ba4 0.05772 0.00000 0.01369
Pb1 0.10687 -0.07405 -0.01400
Pb2 -0.10687 0.07405 -0.01400
Pb3 -0.04258 -0.13648 -0.02165
Pb4 0.04258 0.13648 -0.02165
Pb5 0.04258 -0.13648 -0.02165
Pb6 -0.04258 0.13648 -0.02165
Pb7 -0.10687 -0.07405 -0.01400
Pb8 0.10687 0.07405 -0.01400
Pb9 0.10687 -0.07405 0.01400
Pb10 -0.10687 0.07405 0.01400
Pb11 -0.04258 -0.13648 0.02165
Pb12 0.04258 0.13648 0.02165
Pb13 0.04258 -0.13648 0.02165
Pb14 -0.04258 0.13648 0.02165
Pb15 -0.10687 -0.07405 0.01400
Pb16 0.10687 0.07405 0.01400

strain yz +2%
stress -0.0126 -0.0343 -0.0400 0.8280 0.0000 0.0000
ε∞ 4.840549 4.742661 4.665897 0.003643 0.000000 0.000000
O1 -0.05990 -0.09616 -0.07521
O2 -0.00126 -0.05999 0.00041
O3 0.06908 0.09121 0.06982
O4 0.07551 0.10443 -0.08615
O5 -0.06527 -0.10759 0.09427
O6 0.00126 -0.05999 0.00041
O7 -0.07551 0.10443 -0.08615
O8 0.06527 -0.10759 0.09427
O9 0.05990 -0.09616 -0.07521
O10 -0.06908 0.09121 0.06982
O11 -0.06908 -0.09121 -0.06982
O12 -0.00126 0.05999 -0.00041
O13 0.05990 0.09616 0.07521
O14 0.06527 0.10759 -0.09427
O15 -0.07551 -0.10443 0.08615
O16 0.00126 0.05999 -0.00041
O17 -0.06527 0.10759 -0.09427
O18 0.07551 -0.10443 0.08615
O19 0.06908 -0.09121 -0.06982
O20 -0.05990 0.09616 0.07521
Ca1 0.00479 0.01165 0.00039
Ca2 -0.00479 0.01165 0.00039
Ca3 0.00479 -0.01165 -0.00039
Ca4 -0.00479 -0.01165 -0.00039
Br1 -0.00503 -0.02413 0.01183
Br2 -0.00256 -0.02357 -0.00948
Br3 0.00503 -0.02413 0.01183
Br4 0.00256 -0.02357 -0.00948
Br5 0.00256 0.02357 0.00948
Br6 0.00503 0.02413 -0.01183
Br7 -0.00256 0.02357 0.00948
Br8 -0.00503 0.02413 -0.01183
Ba1 -0.00290 0.00650 -0.00054
Ba2 0.00290 0.00650 -0.00054
Ba3 -0.00290 -0.00650 0.00054
Ba4 0.00290 -0.00650 0.00054
Pb1 -0.01217 -0.05766 0.08650
Pb2 -0.01416 -0.05629 -0.08549
Pb3 0.00118 0.00141 0.22626
Pb4 0.01430 0.03504 -0.23100
Pb5 -0.00118 0.00141 0.22626
Pb6 -0.01430 0.03504 -0.23100
Pb7 0.01217 -0.05766 0.08650
Pb8 0.01416 -0.05629 -0.08549
Pb9 0.01416 0.05629 0.08549
Pb10 0.01217 0.05766 -0.08650
Pb11 -0.01430 -0.03504 0.23100
Pb12 -0.00118 -0.00141 -0.22626
Pb13 0.01430 -0.03504 0.23100
Pb14 0.00118 -0.00141 -0.22626
Pb15 -0.01416 0.05629 0.08549
Pb16 -0.01217 0.05766 -0.08650

strain yz -2%
stress -0.0126 -0.0343 -0.0400 -0.8280 0.0000 0.0000
ε∞ 4.840549 4.742661 4.665897 -0.003643 0.000000 0.000000
O1 0.06527 0.10759 0.09427
O2 -0.00126 0.05999 0.00041
O3 -0.07551 -0.10443 -0.08615
O4 -0.06908 -0.09121 0.06982
O5 0.05990 0.09616 -0.07521
O6 0.00126 0.05999 0.00041
O7 0.06908 -0.09121 0.06982
O8 -0.05990 0.09616 -0.07521
O9 -0.06527 0.10759 0.09427
O10 0.07551 -0.10443 -0.08615
O11 0.07551 0.10443 0.08615
O12 -0.00126 -0.05999 -0.00041
O13 -0.06527 -0.10759 -0.09427
O14 -0.05990 -0.09616 0.07521
O15 0.06908 0.09121 -0.06982
O16 0.00126 -0.05999 -0.00041
O17 0.05990 -0.09616 0.07521
O18 -0.06908 0.09121 -0.06982
O19 -0.07551 0.10443 0.08615
O20 0.06527 -0.10759 -0.09427
Ca1 0.00479 -0.01165 0.00039
Ca2 -0.00479 -0.01165 0.00039
Ca3 0.00479 0.01165 -0.00039
Ca4 -0.00479 0.01165 -0.00039
Br1 0.00256 0.02357 -0.00948
Br2 0.00503 0.02413 0.01183
Br3 -0.00256 0.02357 -0.00948
Br4 -0.00503 0.02413 0.01183
Br5 -0.00503 -0.02413 -0.01183
Br6 -0.00256 -0.02357 0.00948
Br7 0.00503 -0.02413 -0.01183
Br8 0.00256 -0.02357 0.00948
Ba1 -0.00291 -0.00650 -0.00054
Ba2 0.00291 -0.00650 -0.00054
Ba3 -0.00291 0.00650 0.00054
Ba4 0.00291 0.00650 0.00054
Pb1 0.01416 0.05629 -0.08549
Pb2 0.01217 0.05766 0.08650
Pb3 -0.01430 -0.03504 -0.23100
Pb4 -0.00118 -0.00141 0.22626
Pb5 0.01430 -0.03504 -0.23100
Pb6 0.00118 -0.00141 0.22626
Pb7 -0.01416 0.05629 -0.08549
Pb8 -0.01217 0.05766 0.08650
Pb9 -0.01217 -0.05766 -0.08650
Pb10 -0.01416 -0.05629 0.08549
Pb11 0.00118 0.00141 -0.22626
Pb12 0.01430 0.03504 0.23100
Pb13 -0.00118 0.00141 -0.22626
Pb14 -0.01430 0.03504 0.23100
Pb15 0.01217 -0.05766 -0.08650
Pb16 0.01416 -0.05629 0.08549

strain xz +2%
stress -0.0271 -0.0109 -0.0396 0.0000 0.7719 0.0000
ε∞ 4.839527 4.743815 4.665803 0.000000 -0.004910 0.000000
O1 0.05905 -0.06919 0.04616
O2 0.02141 0.00000 -0.00141
O3 -0.03388 0.09015 -0.04466
O4 -0.04238 0.09977 0.05346
O5 0.06864 -0.07294 -0.05304
O6 0.02136 0.00000 -0.00049
O7 -0.03388 -0.09015 -0.04466
O8 0.05905 0.06919 0.04616
O9 0.06864 0.07294 -0.05304
O10 -0.04238 -0.09977 0.05346
O11 0.03388 -0.09015 0.04466
O12 -0.02136 0.00000 0.00049
O13 -0.05905 0.06919 -0.04616
O14 -0.06864 0.07294 0.05304
O15 0.04238 -0.09977 -0.05346
O16 -0.02141 0.00000 0.00141
O17 -0.05905 -0.06919 -0.04616
O18 0.03388 0.09015 0.04466
O19 0.04238 0.09977 -0.05346
O20 -0.06864 -0.07294 0.05304
Ca1 0.01480 0.00000 -0.05727
Ca2 0.01029 0.00000 0.05375
Ca3 -0.01029 0.00000 -0.05375
Ca4 -0.01480 0.00000 0.05727
Br1 0.01304 -0.00123 -0.04139
Br2 0.01119 0.00042 0.04052
Br3 0.01119 -0.00042 0.04052
Br4 0.01304 0.00123 -0.04139
Br5 -0.01119 -0.00042 -0.04052
Br6 -0.01304 0.00123 0.04139
Br7 -0.01304 -0.00123 0.04139
Br8 -0.01119 0.00042 -0.04052
Ba1 -0.02008 0.00000 0.06331
Ba2 -0.01498 0.00000 -0.06410
Ba3 0.01498 0.00000 0.06410
Ba4 0.02008 0.00000 -0.06331
Pb1 0.01239 -0.02144 -0.17734
Pb2 -0.00987 -0.01517 0.17312
Pb3 -0.01926 -0.00734 0.10446
Pb4 -0.01579 0.00124 -0.10280
Pb5 -0.01579 -0.00124 -0.10280
Pb6 -0.01926 0.00734 0.10446
Pb7 -0.00987 0.01517 0.17312
Pb8 0.01239 0.02144 -0.17734
Pb9 0.00987 0.01517 -0.17312
Pb10 -0.01239 0.02144 0.17734
Pb11 0.01579 -0.00124 0.10280
Pb12 0.01926 0.00734 -0.10446
Pb13 0.01926 -0.00734 -0.10446
Pb14 0.01579 0.00124 0.10280
Pb15 -0.01239 -0.02144 0.17734
Pb16 0.00987 -0.01517 -0.17312

strain xz -2%
stress -0.0271 -0.0109 -0.0396 0.0000 -0.7719 0.0000
ε∞ 4.839527 4.743815 4.665803 0.000000 0.004910 0.000000
O1 -0.06864 0.07294 -0.05304
O2 -0.02136 0.00000 -0.00049
O3 0.04238 -0.09977 0.05346
O4 0.03388 -0.09015 -0.04466
O5 -0.05905 0.06919 0.04616
O6 -0.02141 0.00000 -0.00141
O7 0.04238 0.09977 0.05346
O8 -0.06864 -0.07294 -0.05304
O9 -0.05905 -0.06919 0.04616
O10 0.03388 0.09015 -0.04466
O11 -0.04238 0.09977 -0.05346
O12 0.02141 0.00000 0.00141
O13 0.06864 -0.07294 0.05304
O14 0.05905 -0.06919 -0.04616
O15 -0.03388 0.09015 0.04466
O16 0.02136 0.00000 0.00049
O17 0.06864 0.07294 0.05304
O18 -0.04238 -0.09977 -0.05346
O19 -0.03388 -0.09015 0.04466
O20 0.05905 0.06919 -0.04616
Ca1 -0.01029 0.00000 0.05375
Ca2 -0.01480 0.00000 -0.05726
Ca3 0.01480 0.00000 0.05726
Ca4 0.01029 0.00000 -0.05375
Br1 -0.01119 -0.00042 0.04052
Br2 -0.01304 0.00123 -0.04139
Br3 -0.01304 -0.00123 -0.04139
Br4 -0.01119 0.00042 0.04052
Br5 0.01304 -0.00123 0.04139
Br6 0.01119 0.00042 -0.04052
Br7 0.01119 -0.00042 -0.04052
Br8 0.01304 0.00123 0.04139
Ba1 0.01498 0.00000 -0.06410
Ba2 0.02008 0.00000 0.06331
Ba3 -0.02008 0.00000 -0.06331
Ba4 -0.01498 0.00000 0.06410
Pb1 0.00987 0.01517 0.17312
Pb2 -0.01239 0.02144 -0.17734
Pb3 0.01579 -0.00124 -0.10280
Pb4 0.01926 0.00734 0.10446
Pb5 0.01926 -0.00734 0.10446
Pb6 0.01579 0.00124 -0.10280
Pb7 -0.01239 -0.02144 -0.17734
Pb8 0.00987 -0.01517 0.17312
Pb9 0.01239 -0.02144 0.17734
Pb10 -0.00987 -0.01517 -0.17312
Pb11 -0.01926 -0.00734 -0.10446
Pb12 -0.01579 0.00124 0.10280
Pb13 -0.01579 -0.00124 0.10280
Pb14 -0.01926 0.00734 -0.10446
Pb15 -0.00987 0.01517 -0.17312
Pb16 0.01239 0.02144 0.17734

strain xy +2%
stress -0.0234 -0.0217 -0.0144 0.0000 0.0000 0.6731
ε∞ 4.840420 4.742826 4.667243 0.000000 0.000000 -0.013533
O1 -0.00065 0.00535 -0.06072
O2 0.00138 -0.18841 0.00123
O3 0.04551 0.03459 0.07479
O4 -0.04551 -0.03459 0.07479
O5 0.00065 -0.00535 -0.06072
O6 -0.00138 0.18841 0.00123
O7 -0.04866 0.03993 -0.07858
O8 0.00075 0.00744 0.06354
O9 -0.00075 -0.00744 0.06354
O10 0.04866 -0.03993 -0.07858
O11 -0.04551 -0.03459 -0.07479
O12 0.00138 -0.18841 -0.00123
O13 0.00065 -0.00535 0.06072
O14 -0.00065 0.00535 0.06072
O15 0.04551 0.03459 -0.07479
O16 -0.00138 0.18841 -0.00123
O17 -0.00075 -0.00744 -0.06354
O18 0.04866 -0.03993 0.07858
O19 -0.04866 0.03993 0.07858
O20 0.00075 0.00744 -0.06354
Ca1 -0.00152 -0.06633 -0.00017
Ca2 0.00152 0.06633 -0.00017
Ca3 -0.00152 -0.06633 0.00017
Ca4 0.00152 0.06633 0.00017
Br1 -0.02081 -0.00665 0.00064
Br2 0.02081 0.00665 0.00064
Br3 -0.01753 0.00630 -0.00038
Br4 0.01753 -0.00630 -0.00038
Br5 -0.02081 -0.00665 -0.00064
Br6 0.02081 0.00665 -0.00064
Br7 -0.01753 0.00630 0.00038
Br8 0.01753 -0.00630 0.00038
Ba1 -0.00423 0.09883 -0.00017
Ba2 0.00423 -0.09883 -0.00017
Ba3 -0.00423 0.09883 0.00017
Ba4 0.00423 -0.09883 0.00017
Pb1 0.10325 0.00529 -0.01750
Pb2 -0.10325 -0.00529 -0.01750
Pb3 0.09751 0.09100 0.00103
Pb4 -0.09751 -0.09100 0.00103
Pb5 0.09531 -0.10227 0.00229
Pb6 -0.09531 0.10227 0.00229
Pb7 0.10449 -0.00585 0.01885
Pb8 -0.10449 0.00585 0.01885
Pb9 0.10325 0.00529 0.01750
Pb10 -0.10325 -0.00529 0.01750
Pb11 0.09751 0.09100 -0.00103
Pb12 -0.09751 -0.09100 -0.00103
Pb13 0.09531 -0.10227 -0.00229
Pb14 -0.09531 0.10227 -0.00229
Pb15 0.10449 -0.00585 -0.01885
Pb16 -0.10449 0.00585 -0.01885

strain xy -2%
stress -0.0234 -0.0217 -0.0144 0.0000 0.0000 -0.6731
ε∞ 4.840420 4.742826 4.667243 0.000000 0.000000 0.013533
O1 0.00075 -0.00744 0.06354
O2 0.00138 0.18841 0.00123
O3 -0.04866 -0.03993 -0.07858
O4 0.04866 0.03993 -0.07858
O5 -0.00075 0.00744 0.06354
O6 -0.00138 -0.18841 0.00123
O7 0.04551 -0.03459 0.07479
O8 -0.00065 -0.00535 -0.06072
O9 0.00065 0.00535 -0.06072
O10 -0.04551 0.03459 0.07479
O11 0.04866 0.03993 0.07858
O12 0.00138 0.18841 -0.00123
O13 -0.00075 0.00744 -0.06354
O14 0.00075 -0.00744 -0.06354
O15 -0.04866 -0.03993 0.07858
O16 -0.00138 -0.18841 -0.00123
O17 0.00065 0.00535 0.06072
O18 -0.04551 0.03459 -0.07479
O19 0.04551 -0.03459 -0.07479
O20 -0.00065 -0.00535 0.06072
Ca1 -0.00152 0.06633 -0.00017
Ca2 0.00152 -0.06633 -0.00017
Ca3 -0.00152 0.06633 0.00017
Ca4 0.00152 -0.06633 0.00017
Br1 0.01753 0.00630 -0.00038
Br2 -0.01753 -0.00630 -0.00038
Br3 0.02081 -0.00665 0.00064
Br4 -0.02081 0.00665 0.00064
Br5 0.01753 0.00630 0.00038
Br6 -0.01753 -0.00630 0.00038
Br7 0.02081 -0.00665 -0.00064
Br8 -0.02081 0.00665 -0.00064
Ba1 -0.00423 -0.09883 -0.00017
Ba2 0.00423 0.09883 -0.00017
Ba3 -0.00423 -0.09883 0.00017
Ba4 0.00423 0.09883 0.00017
Pb1 -0.10449 -0.00585 0.01885
Pb2 0.10449 0.00585 0.01885
Pb3 -0.09531 -0.10227 0.00229
Pb4 0.09531 0.10227 0.00229
Pb5 -0.09751 0.09100 0.00103
Pb6 0.09751 -0.09100 0.00103
Pb7 -0.10325 0.00529 -0.01750
Pb8 0.10325 -0.00529 -0.01750
Pb9 -0.10449 -0.00585 -0.01885
Pb10 0.10449 0.00585 -0.01885
Pb11 -0.09531 -0.10227 -0.00229
Pb12 0.09531 0.10227 -0.00229
Pb13 -0.09751 0.09100 -0.00103
Pb14 0.09751 -0.09100 -0.00103
Pb15 -0.10325 0.00529 0.01750
Pb16 0.10325 -0.00529 0.01750
```

For the strain xx, ε∞ xx has the slope (4.820845 − 4.861054)/0.02 = -2.0104. The slope of the inverse is −ε∞⁻¹ (slope) ε∞⁻¹. Here and for the indices, ε∞ is the unstrained one of the permittivity's run, from a mesh of 3×2×2, whose xx, yy, zz, yz, xz and xy are 4.8430, 4.7403, 4.6960, 0.0000, 0.0000, 0.0000. With the light's pairs xx, yy, zz, yz, xz and xy as rows and the strains as columns, and averaged over the symmetry, p with the atoms held is:

```
 0.086   0.097   0.108   0.000   0.000   0.000
 0.101  -0.014   0.112   0.000   0.000   0.000
 0.082   0.053   0.058   0.000   0.000   0.000
 0.000   0.000   0.000  -0.008   0.000   0.000
 0.000   0.000   0.000   0.000   0.011   0.000
 0.000   0.000   0.000   0.000   0.000   0.029
```

The strain's forces shift the atoms by the inverse of the force constants times those forces, and the Raman tensors turn the shifts into a further change of ε∞, 4π/V times their product. That adds:

```
 0.060   0.225   0.130   0.000   0.000   0.000
 0.060   0.270   0.116   0.000   0.000   0.000
 0.120   0.164   0.069   0.000   0.000   0.000
 0.000   0.000   0.000   0.031   0.000   0.000
 0.000   0.000   0.000   0.000  -0.021   0.000
 0.000   0.000   0.000   0.000   0.000  -0.005
```

So the whole tensor is:

```
 0.146   0.322   0.238   0.000   0.000   0.000
 0.161   0.256   0.228   0.000   0.000   0.000
 0.202   0.217   0.127   0.000   0.000   0.000
 0.000   0.000   0.000   0.023   0.000   0.000
 0.000   0.000   0.000   0.000  -0.011   0.000
 0.000   0.000   0.000   0.000   0.000   0.025
```

The strain zz was repeated from a mesh of 5×2×2, which returned these values of ε∞ for its two senses:

```
4.815496 4.717992 4.681215 0.000000 0.000000 0.000000
4.866083 4.768389 4.710109 0.000000 0.000000 0.000000
```

Its largest entry is p₁₂ = 0.322. The entries with the atoms held miss the crystal's symmetry by up to 0.0000, the tests of the frequencies move the ions' part by up to 0.0006, and the Raman tensors' error by up to 0.0002. That repeat moves its column by up to 0.0077. In quadrature, and rounded up, that is ±0.008. The cutoff and the size of the strains weren't tested.

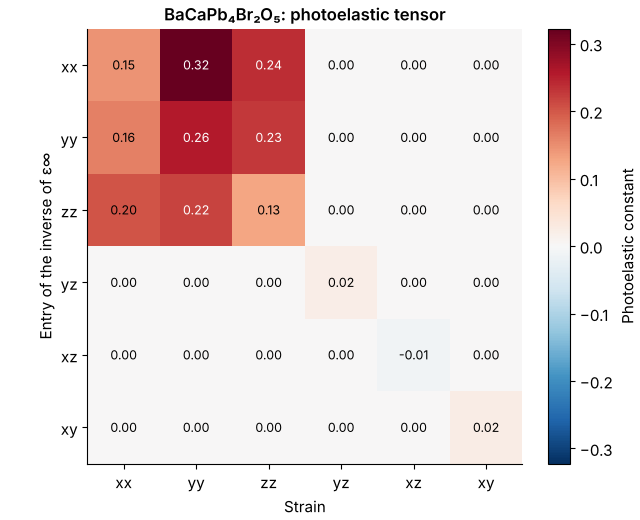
The photoelastic constants of polymorph F1 of BaCaPb4Br2O5, with the atoms free: the change of each entry of the inverse of ε∞ for each strain.

The same stresses and forces give the elastic constants in GPa, with the atoms free:

```
61.6  20.1  29.0   0.0   0.0   0.0
20.1  25.7   5.9   0.0   0.0   0.0
29.0   5.9  85.7   0.0   0.0   0.0
 0.0   0.0   0.0  13.2   0.0   0.0
 0.0   0.0   0.0   0.0  15.0   0.0
 0.0   0.0   0.0   0.0   0.0  16.8
```

Their inverse gives the strains for a pressure of 1 GPa as 0.0097, -3.6824, -0.9164, 0.0000, 0.0000, 0.0000%. Through p, ε∞ then changes by 0.32937, 0.25870 and 0.20143 along x, y and z, and over 2n that is 0.07483, 0.05941 and 0.04648 in the index for each GPa.

Sound bends light in proportion to n⁶p²/ρv³. The density ρ is 6979 kg/m³, and the speed v of a compression along each axis, taken as √(C/ρ) with that axis's own constant, is 2972, 1920 and 3504 m/s. With the light's polarisation as rows and the sound's direction as columns, the figures in 10⁻¹⁵ s³/kg are:

```
 13.16  238.98   21.44
 15.16  141.51   18.49
 23.17   98.60    5.57
```

That leaves out the coupling to shear waves along an axis of low symmetry.

The error bars are numerical, and rounded up. They leave out the functional's own error, which is usually the larger, and all effects of temperature.

These are this log's own runs. The modes and the unstrained crystal's tensors are from those of the earlier logs, whose wall times name their builds.

```
Our DFT code, r²SCAN+rVV10, the stress and forces of a strained cell: 52 atoms (Pnma at rest), 5×2×2 k-points, 500 eV, 8 s (median of 12 runs) on one NVIDIA H100 GPU
Our DFT code, r²SCAN, ε∞ of a strained cell: 52 atoms (Pnma at rest), 3×2×2 k-points, 500 eV, 97 s (median of 12 runs) on one NVIDIA H100 GPU; the unmoved cell's ε∞ took 6 s, but in a newer build
Our DFT code, r²SCAN, ε∞ of a strained cell, from a finer mesh: 52 atoms (Pnma at rest), 5×2×2 k-points, 500 eV, 146 s (median of 2 runs) on one NVIDIA H100 GPU
```
